# Inelastic neutron scattering: CaCu5P4O16, polymorph F2

The nominal charges in CaCu5P4O16 are Ca +2, Cu +2, P +5 and O -2.

The phonons here are calculated in the learned interatomic potential that was used for the structure search.

A neutron that creates a phonon loses that phonon's energy, so the scattering at each momentum transfer Q maps the spectrum. For one mode of angular frequency ω and eigenvector e, the strength is |Σ b·exp(−Q·U·Q/2)·(Q·e)/√m|²·(n + 1)·ħ/(2ω). Σ runs over the primitive cell's N atoms, b is the natural element's coherent scattering length in pymatgen's table, U the atom's mean square displacement, m its mass and n the mode's occupation. The dynamical matrix is taken at Q with the atoms' positions in its phases, so e already holds the phase factor through which the atoms interfere. S(Q, E) is the sum of the strengths in an energy bin, averaged over the directions of Q, and divided by N and by the bin's width. Modes under 0.1 THz are left out.

Polymorph F2 is an ensemble of orderings. This covers ordering F2-1 (P-1, 52 atoms) and ordering F2-2 (P-1, 52 atoms), which stand for 53% and 45% of its weight at 300 K, each for itself and for any uncalculated orderings that are assigned to it.

## Ordering F2-1

The phonons are the learned potential's, from a supercell of 3380 atoms. In each of 40 shells of Q, 0.25 1/Å thick, 100 vectors were drawn at random. The table gives S(Q, E) in thousandths of fm² per meV and atom, averaged over ranges of Q in 1/Å. Empty rows are skipped. Below the optical modes the scattering comes from few of the vectors, and is the least sure. Warming fills the low modes, but its thermal factor also weakens every one-phonon line, so the warm spectrum can lie under the cold one at high energies.

| Energy (meV) | 20 K, Q 0 to 2 | 20 K, Q 2 to 4 | 20 K, Q 4 to 6 | 20 K, Q 6 to 8 | 20 K, Q 8 to 10 | 300 K, Q 2 to 10 |
| --- | --- | --- | --- | --- | --- | --- |
| 0.0 to 2.6 | 0.1 | 0.2 | 2.4 | 2.4 | 5.0 | 17.9 |
| 2.6 to 5.2 | 0.4 | 4.9 | 14.0 | 28.9 | 28.4 | 93.3 |
| 5.2 to 7.8 | 1.2 | 10.0 | 35.8 | 46.9 | 76.8 | 134.3 |
| 7.8 to 10.4 | 3.1 | 25.4 | 66.7 | 120.3 | 188.4 | 237.1 |
| 10.4 to 13.0 | 2.7 | 24.2 | 68.4 | 114.6 | 182.4 | 190.4 |
| 13.0 to 15.6 | 2.7 | 21.8 | 57.2 | 105.2 | 156.8 | 145.4 |
| 15.6 to 18.2 | 2.4 | 22.4 | 58.1 | 105.9 | 159.1 | 132.3 |
| 18.2 to 20.8 | 1.8 | 19.6 | 49.5 | 84.6 | 139.0 | 102.2 |
| 20.8 to 23.4 | 1.9 | 18.0 | 45.0 | 81.8 | 128.7 | 88.8 |
| 23.4 to 26.0 | 1.7 | 16.8 | 45.3 | 74.7 | 122.9 | 78.6 |
| 26.0 to 28.6 | 1.2 | 11.9 | 33.5 | 60.0 | 89.4 | 55.9 |
| 28.6 to 31.2 | 1.6 | 15.0 | 41.6 | 66.0 | 105.6 | 62.8 |
| 31.2 to 33.8 | 2.3 | 16.9 | 45.1 | 75.5 | 122.8 | 68.8 |
| 33.8 to 36.4 | 1.4 | 9.2 | 27.5 | 43.9 | 70.5 | 38.6 |
| 36.4 to 39.1 | 0.8 | 4.0 | 12.5 | 20.0 | 33.1 | 17.0 |
| 39.1 to 41.7 | 1.0 | 5.2 | 14.8 | 24.1 | 39.0 | 19.9 |
| 41.7 to 44.3 | 0.7 | 5.2 | 14.9 | 26.1 | 38.6 | 20.1 |
| 44.3 to 46.9 | 0.7 | 5.0 | 15.3 | 24.0 | 38.2 | 19.2 |
| 46.9 to 49.5 | 1.1 | 8.0 | 24.0 | 36.4 | 62.0 | 29.6 |
| 49.5 to 52.1 | 1.3 | 8.3 | 26.1 | 43.8 | 69.6 | 32.8 |
| 52.1 to 54.7 | 1.1 | 6.3 | 17.3 | 28.9 | 46.7 | 21.8 |
| 54.7 to 57.3 | 0.6 | 2.6 | 7.1 | 12.3 | 17.5 | 8.7 |
| 59.9 to 62.5 | 0.1 | 0.6 | 1.8 | 3.6 | 5.8 | 2.5 |
| 62.5 to 65.1 | 0.7 | 4.3 | 14.3 | 22.2 | 35.2 | 16.1 |
| 65.1 to 67.7 | 0.4 | 2.5 | 7.9 | 13.6 | 21.8 | 9.6 |
| 67.7 to 70.3 | 0.7 | 4.0 | 13.1 | 22.1 | 36.4 | 15.0 |
| 70.3 to 72.9 | 0.8 | 4.4 | 14.6 | 24.1 | 41.1 | 17.5 |
| 72.9 to 75.5 | 0.3 | 1.9 | 5.1 | 10.8 | 14.9 | 6.8 |
| 75.5 to 78.1 | 0.8 | 4.5 | 13.9 | 23.9 | 36.6 | 16.2 |
| 78.1 to 80.7 | 0.8 | 3.8 | 11.7 | 18.3 | 29.0 | 13.0 |
| 80.7 to 83.3 | 0.7 | 3.8 | 12.2 | 18.8 | 33.3 | 14.1 |
| 83.3 to 85.9 | 0.7 | 2.9 | 10.0 | 15.0 | 26.5 | 11.2 |
| 111.9 to 114.6 | 0.0 | 0.1 | 0.1 | 0.4 | 0.5 | 0.2 |
| 114.6 to 117.2 | 0.3 | 2.4 | 4.9 | 9.2 | 14.3 | 6.3 |
| 117.2 to 119.8 | 0.2 | 1.4 | 2.8 | 6.7 | 8.5 | 4.0 |
| 119.8 to 122.4 | 1.5 | 4.2 | 11.7 | 25.4 | 35.5 | 15.6 |
| 122.4 to 125.0 | 0.4 | 2.1 | 3.7 | 10.0 | 11.8 | 5.6 |
| 125.0 to 127.6 | 0.3 | 2.2 | 3.6 | 9.0 | 10.1 | 5.1 |
| 127.6 to 130.2 | 0.3 | 2.8 | 4.2 | 10.8 | 12.7 | 6.2 |
| 130.2 to 132.8 | 0.2 | 2.2 | 2.9 | 7.9 | 9.0 | 4.4 |
| 132.8 to 135.4 | 0.1 | 1.2 | 1.7 | 4.7 | 5.5 | 2.6 |
| 135.4 to 138.0 | 0.1 | 0.7 | 1.1 | 3.1 | 3.5 | 1.6 |
| 138.0 to 140.6 | 0.2 | 2.4 | 3.2 | 8.9 | 9.4 | 4.8 |
| 140.6 to 143.2 | 0.2 | 2.1 | 3.1 | 8.3 | 9.2 | 4.6 |
| 143.2 to 145.8 | 0.1 | 0.8 | 1.1 | 3.6 | 3.3 | 1.8 |
| 145.8 to 148.4 | 0.0 | 0.2 | 0.3 | 1.2 | 1.0 | 0.6 |

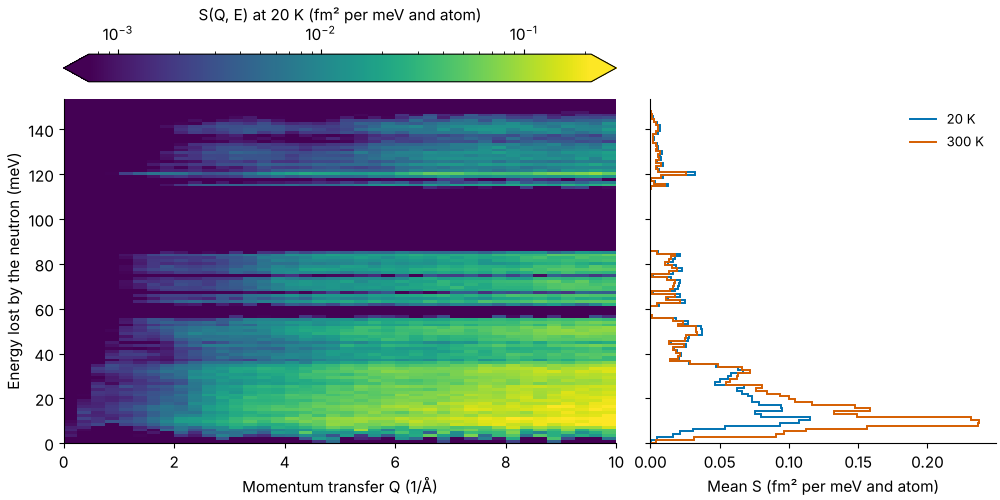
The coherent one-phonon scattering by a powder of ordering F2-1 at 20 K (left, on a logarithmic scale), and its mean over Q from 2 to 10 1/Å at two temperatures (right). The speckle comes from sampling 100 vectors in each shell of Q.

These are the peaks of the mean spectrum at 20 K. A peak is a bin, 1.30 meV wide, that stands over three combined standard errors above the dip between it and any higher one. The search starts after the first bin that lies wholly above 0.1 THz, and at most the ten highest are listed.

| Energy (meV) | THz | S (fm² per meV and atom) | Standard error of S over ten batches of directions |
| --- | --- | --- | --- |
| 11.1 | 2.68 | 0.1151 | ±0.0025 |
| 15.0 | 3.62 | 0.0952 | ±0.0025 |
| 31.9 | 7.71 | 0.0671 | ±0.0011 |
| 39.7 | 9.60 | 0.0223 | ±0.0005 |
| 43.6 | 10.54 | 0.0255 | ±0.0007 |
| 48.8 | 11.80 | 0.0373 | ±0.0008 |
| 54.0 | 13.06 | 0.0272 | ±0.0009 |
| 63.1 | 15.27 | 0.0251 | ±0.0006 |
| 77.5 | 18.73 | 0.0231 | ±0.0007 |
| 120.4 | 29.11 | 0.0319 | ±0.0005 |

## Ordering F2-2

The phonons are the learned potential's, from a supercell of 3380 atoms. In each of 40 shells of Q, 0.25 1/Å thick, 100 vectors were drawn at random. The table gives S(Q, E) in thousandths of fm² per meV and atom, averaged over ranges of Q in 1/Å. Empty rows are skipped. Below the optical modes the scattering comes from few of the vectors, and is the least sure. Warming fills the low modes, but its thermal factor also weakens every one-phonon line, so the warm spectrum can lie under the cold one at high energies.

| Energy (meV) | 20 K, Q 0 to 2 | 20 K, Q 2 to 4 | 20 K, Q 4 to 6 | 20 K, Q 6 to 8 | 20 K, Q 8 to 10 | 300 K, Q 2 to 10 |
| --- | --- | --- | --- | --- | --- | --- |
| 0.0 to 2.6 | 0.1 | 0.3 | 3.7 | 4.8 | 3.7 | 24.4 |
| 2.6 to 5.2 | 0.4 | 3.8 | 17.9 | 21.1 | 28.0 | 85.5 |
| 5.2 to 7.8 | 1.1 | 8.2 | 27.8 | 44.2 | 71.5 | 123.6 |
| 7.8 to 10.4 | 2.7 | 24.3 | 65.2 | 106.8 | 176.9 | 226.1 |
| 10.4 to 13.0 | 2.8 | 21.9 | 61.9 | 105.1 | 165.6 | 176.4 |
| 13.0 to 15.6 | 3.0 | 22.1 | 59.8 | 105.1 | 164.0 | 152.1 |
| 15.6 to 18.2 | 2.2 | 21.7 | 53.6 | 104.3 | 155.7 | 130.4 |
| 18.2 to 20.9 | 1.9 | 20.8 | 52.9 | 92.2 | 146.1 | 109.9 |
| 20.9 to 23.5 | 1.8 | 18.4 | 48.1 | 84.4 | 126.0 | 90.6 |
| 23.5 to 26.1 | 1.7 | 17.0 | 43.2 | 77.2 | 127.9 | 80.6 |
| 26.1 to 28.7 | 1.2 | 12.1 | 32.6 | 57.3 | 85.4 | 54.4 |
| 28.7 to 31.3 | 1.6 | 15.0 | 42.3 | 66.4 | 106.4 | 63.6 |
| 31.3 to 33.9 | 2.2 | 15.8 | 42.8 | 71.6 | 116.6 | 65.5 |
| 33.9 to 36.5 | 1.4 | 9.7 | 28.3 | 49.0 | 73.6 | 41.2 |
| 36.5 to 39.1 | 0.8 | 4.9 | 15.3 | 22.2 | 38.2 | 20.3 |
| 39.1 to 41.7 | 0.8 | 4.2 | 13.1 | 21.8 | 34.4 | 18.0 |
| 41.7 to 44.3 | 0.8 | 5.4 | 15.5 | 26.7 | 41.3 | 21.2 |
| 44.3 to 46.9 | 0.8 | 6.3 | 18.5 | 28.5 | 47.9 | 23.7 |
| 46.9 to 49.5 | 1.2 | 8.0 | 24.4 | 35.3 | 62.4 | 29.9 |
| 49.5 to 52.1 | 1.1 | 7.5 | 22.4 | 38.9 | 61.4 | 29.2 |
| 52.1 to 54.7 | 0.9 | 5.2 | 14.2 | 24.4 | 37.3 | 17.8 |
| 54.7 to 57.4 | 1.0 | 4.0 | 11.2 | 19.3 | 27.9 | 13.6 |
| 60.0 to 62.6 | 0.1 | 0.4 | 1.8 | 3.1 | 4.7 | 2.1 |
| 62.6 to 65.2 | 0.7 | 4.9 | 15.0 | 24.1 | 39.0 | 17.5 |
| 65.2 to 67.8 | 0.7 | 4.2 | 13.4 | 22.6 | 36.3 | 15.9 |
| 67.8 to 70.4 | 0.3 | 1.7 | 5.4 | 9.6 | 16.3 | 6.9 |
| 70.4 to 73.0 | 1.0 | 5.4 | 18.4 | 28.9 | 50.0 | 21.3 |
| 73.0 to 75.6 | 0.4 | 2.1 | 6.1 | 12.2 | 17.2 | 7.8 |
| 75.6 to 78.2 | 0.7 | 4.1 | 12.7 | 21.3 | 33.0 | 14.8 |
| 78.2 to 80.8 | 0.8 | 3.6 | 11.7 | 18.7 | 30.6 | 13.4 |
| 80.8 to 83.4 | 0.8 | 4.1 | 13.5 | 20.1 | 36.6 | 15.4 |
| 83.4 to 86.0 | 0.5 | 2.1 | 7.1 | 11.1 | 19.5 | 8.2 |
| 114.7 to 117.3 | 0.2 | 1.6 | 3.2 | 6.1 | 9.5 | 4.2 |
| 117.3 to 119.9 | 0.8 | 3.2 | 7.5 | 17.0 | 22.8 | 10.3 |
| 119.9 to 122.5 | 1.0 | 3.3 | 8.4 | 18.9 | 25.9 | 11.5 |
| 122.5 to 125.1 | 0.4 | 1.9 | 3.5 | 8.0 | 11.1 | 5.0 |
| 125.1 to 127.7 | 0.3 | 2.5 | 4.4 | 11.2 | 12.5 | 6.3 |
| 127.7 to 130.4 | 0.3 | 2.7 | 4.1 | 10.3 | 11.9 | 6.0 |
| 130.4 to 133.0 | 0.2 | 2.0 | 2.7 | 7.6 | 8.7 | 4.3 |
| 133.0 to 135.6 | 0.1 | 1.9 | 2.5 | 6.8 | 7.7 | 3.8 |
| 135.6 to 138.2 | 0.1 | 1.2 | 1.9 | 5.5 | 5.7 | 2.9 |
| 138.2 to 140.8 | 0.2 | 2.2 | 2.7 | 8.0 | 8.1 | 4.3 |
| 140.8 to 143.4 | 0.1 | 1.5 | 2.4 | 6.5 | 7.0 | 3.6 |
| 143.4 to 146.0 | 0.1 | 0.6 | 0.8 | 2.6 | 2.5 | 1.3 |
| 146.0 to 148.6 | 0.0 | 0.2 | 0.2 | 0.9 | 0.7 | 0.4 |

These are the peaks of the mean spectrum at 20 K. A peak is a bin, 1.30 meV wide, that stands over three combined standard errors above the dip between it and any higher one. The search starts after the first bin that lies wholly above 0.1 THz, and at most the ten highest are listed.

| Energy (meV) | THz | S (fm² per meV and atom) | Standard error of S over ten batches of directions |
| --- | --- | --- | --- |
| 11.1 | 2.68 | 0.1071 | ±0.0028 |
| 15.0 | 3.62 | 0.0915 | ±0.0018 |
| 22.8 | 5.52 | 0.0741 | ±0.0014 |
| 33.2 | 8.04 | 0.0640 | ±0.0013 |
| 43.7 | 10.56 | 0.0236 | ±0.0007 |
| 50.2 | 12.14 | 0.0368 | ±0.0008 |
| 54.1 | 13.08 | 0.0243 | ±0.0005 |
| 65.8 | 15.92 | 0.0302 | ±0.0006 |
| 71.0 | 17.18 | 0.0263 | ±0.0006 |
| 119.3 | 28.84 | 0.0243 | ±0.0004 |

## Limits

The bars cover the sampling alone. Incoherent scattering, absorption, scattering by several phonons and the modes' widths are left out, as is which Q and E an instrument can reach. No separate long-range electric term is added to the phonons, so the splitting of longitudinal from transverse optical modes is missing at Γ and rough near it. The potential has no spins, and magnetic scattering is left out.
